# The vibrations of K3TaNbRuO9

The nominal charges in K3TaNbRuO9 are K +1, Ta +5, Nb +5, Ru +5 and O -2. These are the harmonic vibrations of its low states, in a learned interatomic potential.

## S1, at 0.0 meV/atom

Harmonic phonons, in a supercell of 120 atoms: the mean frequency is 9.90 THz and the highest 30.28 THz.
This small supercell only interpolates most wave vectors, so imaginary modes in it are weak evidence of instability. They came out at q = (0, 0.5, 0), 3.49i THz (its cell is too large to follow); q = (0, 0.5, 0.5), 3.34i THz (its cell is too large to follow); q = (0.5, 0, 0), 2.18i THz (its cell is too large to follow); q = (0.5, 0, 0.5), 2.14i THz (its cell is too large to follow).
On the mesh, 1.3% of the modes came out below 0.3i THz. Imaginary modes count as real in what follows.
The zero-point energy is 61.6 meV/atom. The vibrational free energy is 32.9 meV/atom at 300 K and -183.9 at 900 K, with entropies of 2.48 and 5.46 k per atom.

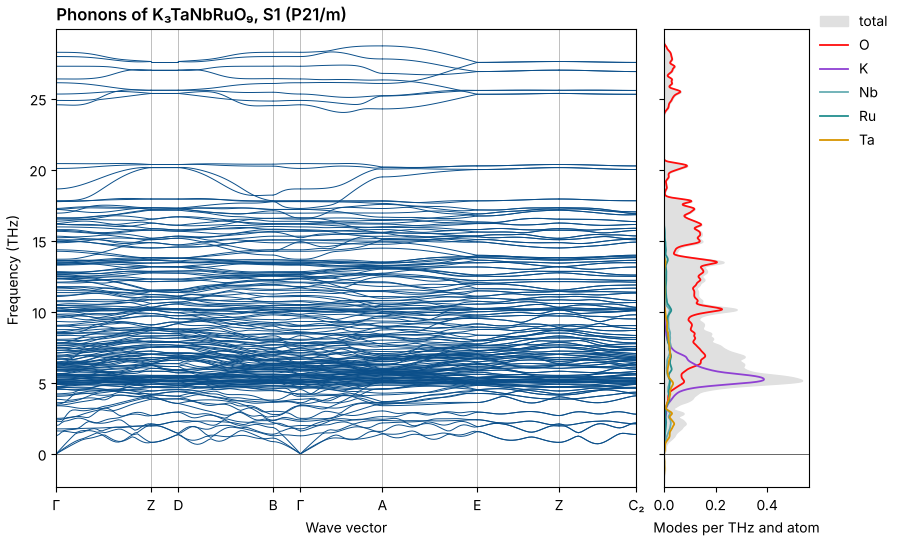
The phonon dispersion of S1, the lowest state, and its density of states by element, from finite displacements in a supercell of 960 atoms in the learned potential, with no splitting of longitudinal and transverse optical modes at Γ. No branch is imaginary. The search's smaller supercell had given 3.49i THz at q = (0, 0.5, 0), which this one doesn't bear out. The top tenth of the frequency range, which ends near 28.7 THz, is 98% O by kinetic energy, and the lowest 15% of the modes are 35% K, 23% Ta and 17% Nb.

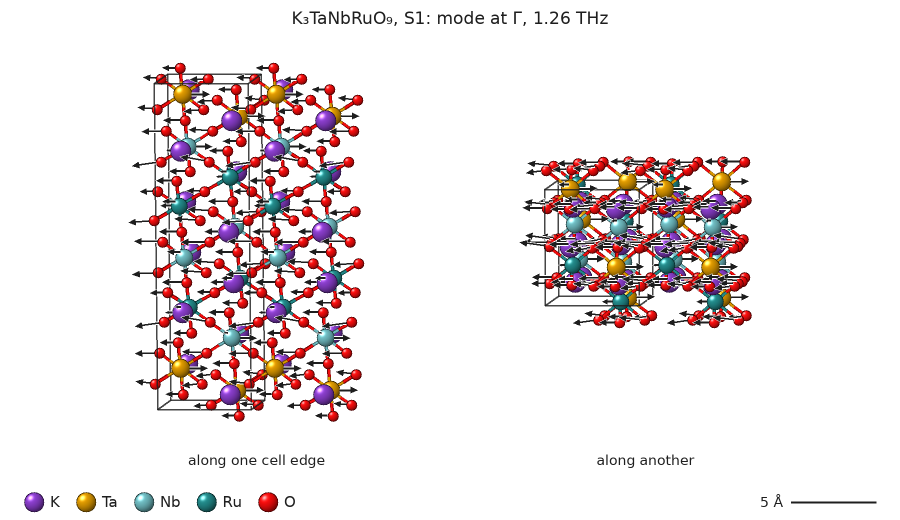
The lowest optical mode at Γ, in S1: 1.26 THz (42 cm⁻¹). By kinetic energy it is 45% Ta and 34% O. The arrows give the atoms' displacements, much enlarged and seen along two edges of the cell. Those under 15% of the largest are left out.

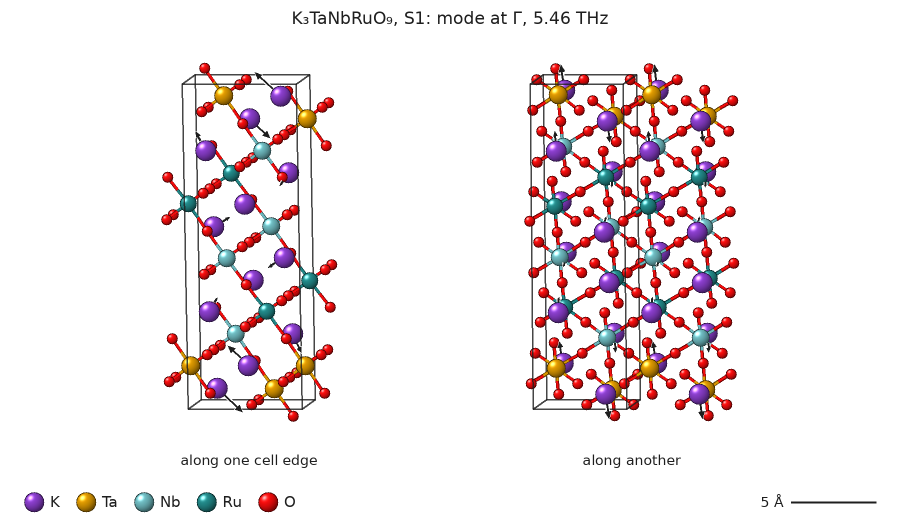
The mode at Γ in which K carries most of the motion, in S1: 5.46 THz (182 cm⁻¹). By kinetic energy it is 93% K. The arrows give the atoms' displacements, much enlarged and seen along two edges of the cell. Those under 15% of the largest are left out.

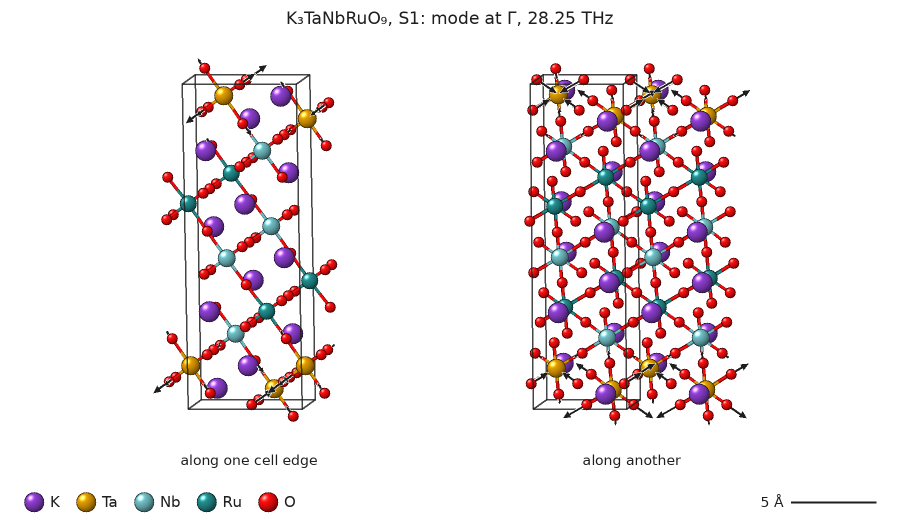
The highest mode at Γ, in S1: 28.25 THz (942 cm⁻¹). By kinetic energy it is 99% O. The arrows give the atoms' displacements, much enlarged and seen along two edges of the cell. Those under 15% of the largest are left out.
